# Thermal conductivity of the lattice: Na4SrTe2F2, polymorph F1

The DFT runs are in VASP (r²SCAN+rVV10).

The nominal charges in Na4SrTe2F2 are Na +1, Sr +2, Te -2 and F -1.

The phonons here are calculated in the learned interatomic potential that was used for the structure search.

Phonons carry heat in two ways. Each mode travels as a particle until it is scattered, which gives κ = Σ c·v·v·τ/V from its heat capacity c, group velocity v and lifetime τ. Where branches lie closer together than their widths, heat also passes between them like a wave. That second part, the coherence, comes from the terms of the Green–Kubo formula that join two different branches at one wave vector, each weighted by a Lorentzian of their difference in frequency with the sum of their widths. It is negligible in simple crystals, but its share grows with temperature, and it can dominate in large or soft cells. Both need the modes' widths, and so the cubic part of the energy.

Polymorph F1's values are those of ordering F1-1 (Cmcm, 18 atoms) alone. It stands for 100% of the weight at 300 K, which is its own and that of any other orderings that weren't calculated and are assigned to it. It is periodic, so disorder among the sites isn't included.

## Polymorph F1

The structure (18 atoms in the primitive cell) is at rest in the potential, and its harmonic constants come from a supercell of 1872 atoms.

### How anharmonic it is

Six supercells were drawn at each temperature from the harmonic phonons' own distribution of displacements, with zero-point motion and without modes under 0.3 THz. The measure is the rms of the force that the harmonic constants miss, over the rms of the whole force. The test's supercell is smaller than the phonons', and has harmonic constants of its own. Perturbation theory is taken here to be rough where that passes 0.4.

| T (K) | All atoms | F | Na | Sr | Te |
| --- | --- | --- | --- | --- | --- |
| 100 | 0.220 | 0.239 | 0.225 | 0.200 | 0.180 |
| 300 | 0.302 | 0.327 | 0.304 | 0.264 | 0.291 |
| 600 | 0.437 | 0.471 | 0.458 | 0.319 | 0.411 |

### Third-order force constants

Each atom of the primitive cell was moved by ±0.03 Å along each axis, together with each atom within 6.12 Å of it, in a supercell of 108 atoms. That took 29,160 supercells. From the force F on a third atom, Φ = −[F(+,+) − F(+,−) − F(−,+) + F(−,−)]/(4h²), where h is the step. The constants were kept for the 19,326 ordered sets of three atoms, the first in the primitive cell, that all lie within that range of one another. They should not depend on the order of the three, and averaging over the orders changed them by 2.13%. They should also sum to zero over any one atom, since moving the whole crystal costs nothing. The cut-off breaks that rule slightly, and restoring it changed them by 1.50%.

### Widths

A mode decays into two others, or merges with one, at a rate given by the golden rule, and its width is that rate over 2π. The sum runs over a mesh of 384 wave vectors, of which 100 are distinct, with tetrahedra for the conservation of energy. Natural isotopes add a width that doesn't depend on temperature. Widths here are full widths in THz, and a lifetime is τ = 1/(2π × width). These are the optical modes at Γ. The rule fails for a mode that is wider than its frequency, and overstates the isotopes' width in a flat branch. No separate long-range electric term is added to the phonons, so the splitting of longitudinal from transverse optical modes is missing at Γ and rough near it.

| Mode | THz | Width at 100 K | 300 K | 600 K | From isotopes | Lifetime at 300 K (ps) |
| --- | --- | --- | --- | --- | --- | --- |
| 4 | 1.53 | 0.0100 | 0.0449 | 0.0939 | 0.0001 | 3.54 |
| 5 | 1.71 | 0.0129 | 0.0464 | 0.0945 | 0.0002 | 3.42 |
| 6 | 1.77 | 0.0117 | 0.0502 | 0.1045 | 0.0002 | 3.16 |
| 7 | 1.77 | 0.0182 | 0.0685 | 0.1401 | 0.0002 | 2.32 |
| 8 | 2.02 | 0.0119 | 0.0460 | 0.0945 | 0.0006 | 3.41 |
| 9 | 2.07 | 0.0158 | 0.0600 | 0.1229 | 0.0016 | 2.58 |
| 10 | 2.26 | 0.0080 | 0.0317 | 0.0653 | 0.0012 | 4.84 |
| 11 | 2.44 | 0.0095 | 0.0388 | 0.0802 | 0.0019 | 3.91 |
| 12 | 2.47 | 0.0131 | 0.0552 | 0.1146 | 0.0020 | 2.79 |
| 13 | 2.67 | 0.0087 | 0.0325 | 0.0664 | 0.0008 | 4.78 |
| 14 | 2.74 | 0.0087 | 0.0306 | 0.0624 | 0.0006 | 5.10 |
| 15 | 2.76 | 0.0396 | 0.1390 | 0.2825 | 0.0000 | 1.14 |
| 16 | 2.92 | 0.0097 | 0.0347 | 0.0708 | 0.0010 | 4.45 |
| 17 | 3.25 | 0.0587 | 0.1793 | 0.3596 | 0.0024 | 0.876 |
| 18 | 3.27 | 0.0278 | 0.0941 | 0.1908 | 0.0002 | 1.69 |
| 19 | 3.45 | 0.0224 | 0.0796 | 0.1620 | 0.0003 | 1.99 |
| 20 | 3.59 | 0.0123 | 0.0410 | 0.0831 | 0.0012 | 3.76 |
| 21 | 3.60 | 0.0255 | 0.0874 | 0.1773 | 0.0002 | 1.82 |
| 22 | 3.70 | 0.0197 | 0.0671 | 0.1362 | 0.0011 | 2.33 |
| 23 | 3.77 | 0.0304 | 0.0957 | 0.1926 | 0.0002 | 1.66 |
| 24 | 3.81 | 0.0238 | 0.0786 | 0.1591 | 0.0000 | 2.02 |
| 25 | 3.90 | 0.0259 | 0.0818 | 0.1648 | 0.0002 | 1.94 |
| 26 | 3.92 | 0.0418 | 0.1294 | 0.2600 | 0.0000 | 1.23 |
| 27 | 3.97 | 0.0185 | 0.0595 | 0.1201 | 0.0000 | 2.67 |
| 28 | 4.11 | 0.0216 | 0.0689 | 0.1389 | 0.0000 | 2.31 |
| 29 | 4.21 | 0.0281 | 0.0869 | 0.1748 | 0.0000 | 1.83 |
| 30 | 4.35 | 0.0501 | 0.1497 | 0.2998 | 0.0001 | 1.06 |
| 31 | 4.36 | 0.0750 | 0.2207 | 0.4412 | 0.0000 | 0.721 |
| 32 | 4.49 | 0.0375 | 0.1167 | 0.2349 | 0.0000 | 1.36 |
| 33 | 4.75 | 0.0442 | 0.1705 | 0.3506 | 0.0000 | 0.933 |
| 34 | 5.01 | 0.0702 | 0.2037 | 0.4067 | 0.0000 | 0.781 |
| 35 | 5.08 | 0.0423 | 0.1330 | 0.2682 | 0.0000 | 1.20 |
| 36 | 5.42 | 0.0509 | 0.1404 | 0.2786 | 0.0000 | 1.13 |
| 37 | 5.78 | 0.0713 | 0.2074 | 0.4141 | 0.0000 | 0.767 |
| 38 | 5.94 | 0.0566 | 0.1517 | 0.2999 | 0.0000 | 1.05 |
| 39 | 6.08 | 0.0581 | 0.1590 | 0.3152 | 0.0000 | 1.00 |
| 40 | 6.12 | 0.0922 | 0.2531 | 0.5020 | 0.0000 | 0.629 |
| 41 | 6.84 | 0.0321 | 0.0919 | 0.1833 | 0.0000 | 1.73 |
| 42 | 6.93 | 0.0752 | 0.2232 | 0.4470 | 0.0000 | 0.713 |
| 43 | 6.99 | 0.0618 | 0.1769 | 0.3526 | 0.0000 | 0.899 |
| 44 | 7.28 | 0.0795 | 0.2106 | 0.4158 | 0.0000 | 0.756 |
| 45 | 7.31 | 0.0418 | 0.1109 | 0.2192 | 0.0000 | 1.43 |
| 46 | 7.90 | 0.1259 | 0.3335 | 0.6584 | 0.0000 | 0.477 |
| 47 | 7.92 | 0.0413 | 0.1123 | 0.2225 | 0.0001 | 1.42 |
| 48 | 7.93 | 0.0370 | 0.0945 | 0.1857 | 0.0002 | 1.68 |
| 49 | 8.40 | 0.0556 | 0.1416 | 0.2783 | 0.0000 | 1.12 |
| 50 | 8.44 | 0.0682 | 0.1740 | 0.3418 | 0.0000 | 0.915 |
| 51 | 8.63 | 0.0811 | 0.2044 | 0.4008 | 0.0000 | 0.779 |
| 52 | 8.65 | 0.0676 | 0.1761 | 0.3469 | 0.0000 | 0.904 |
| 53 | 9.30 | 0.0512 | 0.1234 | 0.2406 | 0.0000 | 1.29 |
| 54 | 9.45 | 0.0839 | 0.2044 | 0.3988 | 0.0000 | 0.779 |

Over the whole mesh at 300 K, with the branches numbered by frequency and the means weighted by heat capacity:

| Branch | Mean THz | Heat capacity (kJ/(m³ K)) | Mean speed (km/s) | Mean width (THz) | Particle conductivity (mW/(m K)) |
| --- | --- | --- | --- | --- | --- |
| 1 | 1.35 | 34.7 | 1.020 | 0.0490 | 157.2 |
| 2 | 1.47 | 34.6 | 1.160 | 0.0467 | 167.9 |
| 3 | 1.71 | 34.6 | 1.298 | 0.0447 | 196.4 |
| 4 | 1.86 | 34.6 | 1.115 | 0.0421 | 87.2 |
| 5 | 2.04 | 34.6 | 0.959 | 0.0466 | 76.8 |
| 6 | 2.13 | 34.5 | 0.695 | 0.0440 | 29.9 |
| 7 | 2.23 | 34.5 | 0.620 | 0.0460 | 18.7 |
| 8 | 2.33 | 34.5 | 0.608 | 0.0442 | 22.8 |
| 9 | 2.44 | 34.4 | 0.630 | 0.0456 | 27.0 |
| 10 | 2.50 | 34.4 | 0.568 | 0.0449 | 20.6 |
| 11 | 2.60 | 34.4 | 0.538 | 0.0501 | 17.0 |
| 12 | 2.67 | 34.4 | 0.458 | 0.0464 | 12.5 |
| 13 | 2.81 | 34.3 | 0.427 | 0.0510 | 12.8 |
| 14 | 2.86 | 34.3 | 0.493 | 0.0517 | 14.0 |
| 15 | 2.96 | 34.2 | 0.479 | 0.0621 | 9.5 |
| 16 | 3.02 | 34.2 | 0.488 | 0.0611 | 9.2 |
| 17 | 3.18 | 34.1 | 0.421 | 0.0718 | 5.8 |
| 18 | 3.25 | 34.1 | 0.445 | 0.0763 | 6.2 |
| 19 | 3.34 | 34.1 | 0.515 | 0.0727 | 8.6 |
| 20 | 3.41 | 34.0 | 0.505 | 0.0737 | 8.4 |
| 21 | 3.50 | 34.0 | 0.553 | 0.0717 | 9.4 |
| 22 | 3.58 | 33.9 | 0.483 | 0.0740 | 7.7 |
| 23 | 3.73 | 33.9 | 0.583 | 0.0850 | 9.8 |
| 24 | 3.79 | 33.8 | 0.614 | 0.0803 | 11.8 |
| 25 | 3.90 | 33.8 | 0.601 | 0.0843 | 10.6 |
| 26 | 4.08 | 33.7 | 0.697 | 0.0958 | 14.8 |
| 27 | 4.26 | 33.6 | 0.503 | 0.1001 | 6.3 |
| 28 | 4.39 | 33.5 | 0.753 | 0.1281 | 11.8 |
| 29 | 4.54 | 33.4 | 0.691 | 0.1544 | 7.9 |
| 30 | 4.63 | 33.3 | 0.528 | 0.1340 | 5.9 |
| 31 | 4.74 | 33.3 | 0.595 | 0.1526 | 5.6 |
| 32 | 4.89 | 33.2 | 0.780 | 0.2015 | 6.7 |
| 33 | 5.05 | 33.0 | 0.656 | 0.2109 | 4.9 |
| 34 | 5.17 | 33.0 | 0.654 | 0.2227 | 4.6 |
| 35 | 5.32 | 32.9 | 0.619 | 0.1833 | 4.3 |
| 36 | 5.48 | 32.7 | 0.562 | 0.1878 | 3.4 |
| 37 | 5.70 | 32.6 | 0.691 | 0.2101 | 5.0 |
| 38 | 5.76 | 32.5 | 0.761 | 0.2086 | 5.6 |
| 39 | 6.10 | 32.2 | 0.332 | 0.1518 | 1.7 |
| 40 | 6.27 | 32.1 | 0.546 | 0.1464 | 5.7 |
| 41 | 6.71 | 31.7 | 0.588 | 0.1430 | 5.8 |
| 42 | 6.82 | 31.6 | 0.504 | 0.1537 | 3.9 |
| 43 | 7.13 | 31.3 | 0.423 | 0.2100 | 1.8 |
| 44 | 7.25 | 31.2 | 0.543 | 0.2477 | 2.8 |
| 45 | 7.52 | 31.0 | 0.948 | 0.1703 | 13.2 |
| 46 | 7.63 | 30.9 | 0.846 | 0.1875 | 8.6 |
| 47 | 8.13 | 30.4 | 0.604 | 0.1759 | 4.9 |
| 48 | 8.20 | 30.3 | 0.650 | 0.1833 | 5.1 |
| 49 | 8.44 | 30.0 | 0.358 | 0.1510 | 1.8 |
| 50 | 8.49 | 30.0 | 0.325 | 0.1558 | 1.8 |
| 51 | 8.67 | 29.8 | 0.460 | 0.1508 | 3.1 |
| 52 | 8.98 | 29.5 | 0.943 | 0.1713 | 10.9 |
| 53 | 9.21 | 29.2 | 0.527 | 0.1802 | 3.2 |
| 54 | 9.35 | 29.0 | 0.760 | 0.2125 | 5.3 |

The heat capacity comes to 1.78 MJ/(m³ K), and the last column to 1.12 W/(m K). The mean mode moves at 0.63 km/s and has a width of 0.12 THz, against a mean spacing between branches of 9.84/54 = 0.18 THz. Weighted by the particle conductivity, the median speed is 1.79 km/s, the median lifetime 4.7 ps and the median mean free path 7.6 nm.

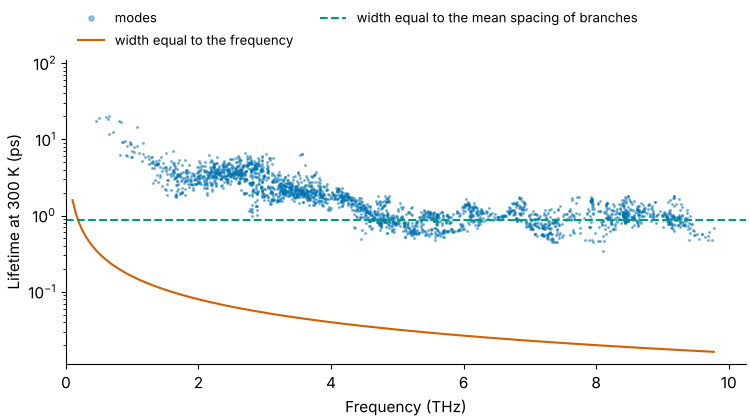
The lifetimes at 300 K of 2,500 modes of F1, picked at random from the mesh's distinct wave vectors. Modes below the dashed line overlap their neighbours, as do some above it where branches crowd. Below the solid line a mode would hardly oscillate, and none of those drawn lies there.

### The conductivity

Conductivities are in W/(m K). x, y and z are the Cartesian axes in which the conventional cell's unit vectors are a = (1.000, 0.000, 0.000), b = (0.000, 1.000, 0.000), c = (0.000, 0.000, 1.000).

| T (K) | xx | yy | zz | yz | xz | xy | Mean as particles | Mean between branches | Mean in total | Width ÷ frequency, capped at 100%, mean by heat capacity |
| --- | --- | --- | --- | --- | --- | --- | --- | --- | --- | --- |
| 50 | 13.223 | 5.730 | 13.029 | 0.000 | 0.000 | 0.000 | 10.558 | 0.103 | 10.660 | 0.3% |
| 100 | 5.013 | 1.918 | 4.856 | 0.000 | 0.000 | 0.000 | 3.748 | 0.181 | 3.929 | 0.8% |
| 150 | 3.243 | 1.241 | 3.148 | 0.000 | 0.000 | 0.000 | 2.329 | 0.215 | 2.544 | 1.2% |
| 200 | 2.462 | 0.975 | 2.398 | 0.000 | 0.000 | 0.000 | 1.709 | 0.236 | 1.945 | 1.6% |
| 300 | 1.725 | 0.745 | 1.690 | 0.000 | 0.000 | 0.000 | 1.125 | 0.262 | 1.387 | 2.5% |
| 400 | 1.367 | 0.640 | 1.348 | 0.000 | 0.000 | 0.000 | 0.840 | 0.278 | 1.118 | 3.3% |
| 500 | 1.154 | 0.580 | 1.144 | 0.000 | 0.000 | 0.000 | 0.671 | 0.288 | 0.959 | 4.1% |
| 600 | 1.013 | 0.540 | 1.009 | 0.000 | 0.000 | 0.000 | 0.559 | 0.295 | 0.854 | 5.0% |
| 750 | 0.872 | 0.500 | 0.874 | 0.000 | 0.000 | 0.000 | 0.447 | 0.301 | 0.748 | 6.2% |
| 900 | 0.777 | 0.472 | 0.783 | 0.000 | 0.000 | 0.000 | 0.373 | 0.304 | 0.677 | 7.5% |

At 300 K the principal values are 0.745, 1.69 and 1.72, and the terms between branches give 19% of the mean. From 300 to 600 K the mean goes as T to the power −0.70, where particles with a classical heat capacity would give −1. The value at 50 K hangs on few modes, and is the least sure.

With the heat capacity C, the mean conductivity gives the diffusivity κ/C, which sets how fast a change of temperature spreads, and the effusivity √(κC), which sets how much heat a surface takes up.

| T (K) | κ (W/(m K)) | C (MJ/(m³ K)) | Diffusivity (mm²/s) | Effusivity (W √s/(m² K)) |
| --- | --- | --- | --- | --- |
| 100 | 3.93 | 1.24 | 3.17 | 2210 |
| 300 | 1.39 | 1.78 | 0.780 | 1570 |
| 600 | 0.854 | 1.86 | 0.460 | 1260 |

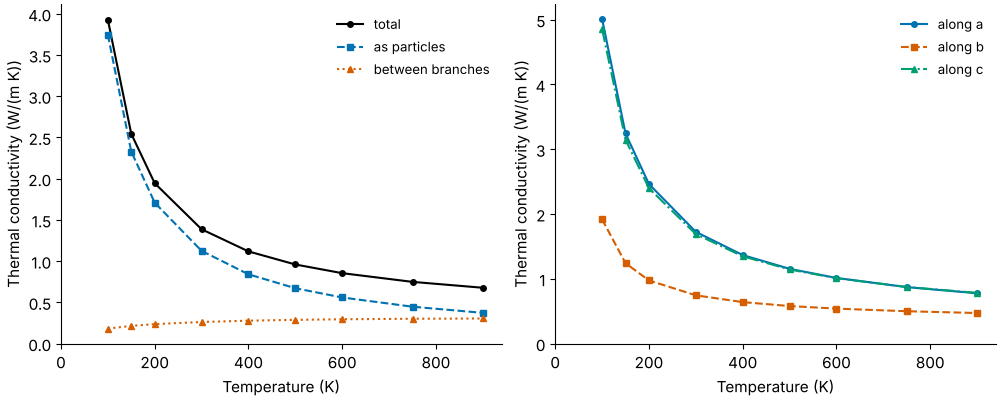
The lattice's thermal conductivity of F1, from the first run (on a mesh, with Lorentzian lines), as the mean over directions with its two parts (left), and in total along the conventional cell's axes (right).

### Which phonons carry it

| Frequency (THz) | Particle conductivity at 300 K (mW/(m K)) |
| --- | --- |
| 0.00 to 0.49 | 40.6 |
| 0.49 to 0.98 | 188.6 |
| 0.98 to 1.48 | 246.3 |
| 1.48 to 1.97 | 186.2 |
| 1.97 to 2.46 | 129.6 |
| 2.46 to 2.95 | 72.8 |
| 2.95 to 3.45 | 43.8 |
| 3.45 to 3.94 | 47.4 |
| 3.94 to 4.43 | 35.1 |
| 4.43 to 4.92 | 25.2 |
| 4.92 to 5.41 | 14.5 |
| 5.41 to 5.91 | 12.6 |
| 5.91 to 6.40 | 7.7 |
| 6.40 to 6.89 | 10.8 |
| 6.89 to 7.38 | 7.9 |
| 7.38 to 7.88 | 18.4 |
| 7.88 to 8.37 | 9.9 |
| 8.37 to 8.86 | 9.7 |
| 8.86 to 9.35 | 13.1 |
| 9.35 to 9.84 | 4.3 |

| Mean free path up to (nm) | Share of the particle conductivity |
| --- | --- |
| 0.48 | 1.4% |
| 0.96 | 8.1% |
| 1.9 | 20.9% |
| 3.9 | 35.7% |
| 7.7 | 50.2% |
| 15 | 64.8% |
| 31 | 78.9% |
| 62 | 93.4% |

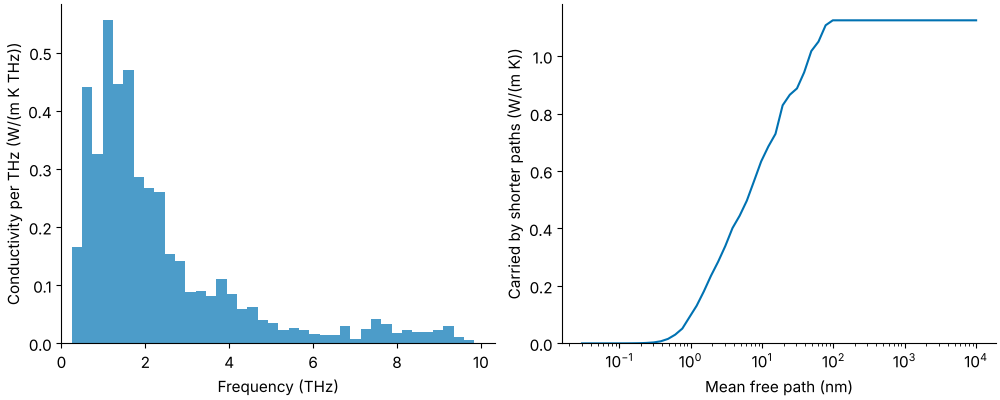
Which phonons of F1 carry the particle part of the conductivity at 300 K, by frequency (left) and accumulated over mean free path (right). Half of it comes from under 1.7 THz, and half from paths shorter than 7.6 nm.

Walls a distance L apart add a rate of about v/L to each mode. This is the mean conductivity with them, taking the terms between branches as unchanged, beside that of an isotopically pure crystal.

| T (K) | Large crystal | L = 10 nm | L = 30 nm | L = 100 nm | L = 1,000 nm | No isotopes |
| --- | --- | --- | --- | --- | --- | --- |
| 100 | 3.93 | 1.21 | 1.88 | 2.67 | 3.67 | 4.03 |
| 300 | 1.39 | 0.882 | 1.08 | 1.25 | 1.37 | 1.39 |
| 600 | 0.854 | 0.675 | 0.760 | 0.817 | 0.850 | 0.856 |

### Convergence

At 300 K, as means over directions in W/(m K):

| Run | Wave vectors | Range of the constants (Å) | As particles | Between branches | Total |
| --- | --- | --- | --- | --- | --- |
| Main | 384 | 6.12 | 1.125 | 0.262 | 1.387 |
| Coarser mesh | 216 | 6.12 | 1.066 | 0.268 | 1.334 |
| Coarser mesh and shorter range | 216 | 5.03 | 1.100 | 0.268 | 1.368 |

The bar below also uses the test against r²SCAN+rVV10 that was made for the thermal expansion, in which the potential's harmonic forces were 0.96 times DFT's, and its anharmonic ones 0.95 times.

The runs' differences give an error bar on the mean at 300 K. Where the finer mesh gives more, what a mesh misses is taken to go as its spacing. The particle part goes as the harmonic constants to the power 3.5, over the square of the cubic ones, and the coherence roughly as the root of the harmonic ones. Scaling each set to match DFT's forces gives the last two rows.

| Source | Arithmetic | Change (W/(m K)) |
| --- | --- | --- |
| Mesh, carried on to an endless one | (1.387 − 1.334)/(∛(384/216) − 1) | 0.251 |
| Range of the constants | 1.368 − 1.334 | 0.034 |
| The potential against DFT, in the particle part | 1.125 × (0.95²/0.96^3.5 − 1) | 0.046 |
| The potential against DFT, in the coherence | 0.262 × (1/√0.96 − 1) | 0.005 |

The root of the sum of their squares is 0.257 W/(m K).

A finite mesh misses the longest sound waves, and relaxation times treat collisions that keep the crystal momentum as if they resisted the flow. Both tend to make the value too low, and leaving out four-phonon scattering and defects makes it too high.

## The polymorph's values

At 300 K the mean is 1.4 ± 0.3 W/(m K). That bar is the mean's alone, and covers the mesh and the range of the third-order constants, and the potential's difference from DFT. It doesn't cover the harmonic supercell's size, four-phonon scattering, the shift of frequencies with temperature or defects, which may matter more.

At 300 K F1 conducts 1.72, 0.745 and 1.69 W/(m K) along its conventional axes a, b and c. Half of its particle part comes from mean free paths under 7.6 nm, and grains of 30 nm would bring the mean down to 1.08 W/(m K).

A screw axis or glide plane pairs bands on the zone's faces. Where the mesh has points there, their heat can be counted as coherence, so that share may be too high and the particle part too low. The total is hardly affected, but the figures for grains and free paths rest on the particle part. In F1 44% of the rms force at 600 K isn't harmonic, so its values at that temperature and above are rough. No separate long-range electric term is added to the phonons, so the splitting of longitudinal from transverse optical modes is missing at Γ and rough near it. The values are for a perfect crystal, and assume that the phase survives at each temperature.


